# Field gradients at the nuclei: Ba12Mg7Be2As6Cl24, polymorph F1

The nominal charges in Ba12Mg7Be2As6Cl24 are Ba +2, Mg +2, Be +2, As -3 and Cl -1.

A nucleus with a spin above 1/2 isn't spherical, so its energy depends on its direction in the gradient of the electric field at its site. That gradient is a traceless tensor, zero at a cubic site, and comes mostly from the atom's own p and d electrons close to the nucleus. It is therefore a sensitive mark of how a site is bonded. Its principal values are ordered so that |Vxx| ≤ |Vyy| ≤ |Vzz|, and it is described by Vzz and the asymmetry η = |Vxx − Vyy|/|Vzz|. The sign of Vzz means little where η is near 1.

VASP finds the tensor from the all-electron density that the PAW method rebuilds inside each atom. The structures are held as they were relaxed in r²SCAN+rVV10, and the dispersion term, which hardly touches the density, is left out here. Each run is made in r²SCAN and again in LAK, a meta-GGA of another design, and the difference is the error bar. Each functional has its own zero of total energy, so the two energies can't be compared. The bar shows how far a value hangs on the functional, and leaves out the error of the structure, vibrations and spin–orbit coupling. Like atoms' values are averaged. A gradient under 0.005×10²¹ V/m² is within the numerical noise, and gets no η or coupling.

The coupling C_Q = eQVzz/h sets the levels of H = h C_Q [3Iz² − I(I + 1) + η(Ix² − Iy²)]/(4I(2I − 1)), whose transitions in no magnetic field are the lines of quadrupole resonance. Nuclear constants, which are inputs: ⁹Be, spin 3/2, Q = 52.9 mb; ²⁵Mg, spin 5/2, Q = 199 mb; ³⁵Cl, spin 3/2, Q = -81.7 mb; ⁷⁵As, spin 3/2, Q = 311 mb; ¹³⁷Ba, spin 3/2, Q = 236 mb.

Warning: VASP freezes the atoms' inner shells, except Be's 1s, which the PAW file used here keeps in the valence, so the frozen shells' response is missing from its field gradients, and from their ±. In tests with a second program, our DFT code, freezing them usually left the gradients too small at As, often by more than such a ±. Any quadrupole coupling, splitting or resonance there would share that error.

A later test showed that at 600 eV the grid on which VASP holds the orbitals is too coarse for Be's PAW file. In BeO these settings give Vzz = +0.0728×10²¹ V/m² at Be, against +0.0293 at 900 eV. So a gradient or coupling at Be from VASP at 600 eV may be off by about as much, and a small one even in sign, which ± leaves out.

Ordering of polymorph F1: F1-1, P1, 51 atoms, standing for orderings with 100% of the polymorph's weight at 300 K.

For reference, BaCl2, Mg3As2 and MgBe2As2 are relaxed in the same way and put through the same calculation. They made up the lowest mixture of competing phases at 0 K in the learned potential of the structure search. DFT may favour another mixture, so a sample that split could hold other phases, with other spectra.

## Ba12Mg7Be2As6Cl24, polymorph F1, ordering F1-1

Within 0.02 Å its space group is P1, and its cell of 51 atoms has these vectors in Å, which fix x, y and z: a₁ = (7.1398, -0.0154, 0.0021); a₂ = (0.1134, 11.7438, -0.0258); a₃ = (0.9780, 0.1926, 17.2769). Each atom's number in VASP's tables for this cell (a supercell has its own), its site and its fractional coordinates are:

```
  1 Be1   0.28434 0.10160 0.52095
  2 Be2   0.43898 0.26537 0.50113
  3 Mg1   0.25033 0.75321 0.58243
  4 Mg2   0.92610 0.77650 0.46527
  5 Mg3   0.42430 0.90170 0.44823
  6 Mg4   0.73278 0.98280 0.55353
  7 Mg5   0.97651 0.40946 0.47382
  8 Mg6   0.51471 0.61283 0.44681
  9 Mg7   0.30725 0.46355 0.57485
 10 Cl1   0.85694 0.85054 0.33524
 11 Cl2   0.90274 0.52842 0.71188
 12 Cl3   0.35157 0.73468 0.12128
 13 Cl4   0.87386 0.34309 0.97867
 14 Cl5   0.88293 0.64364 0.91073
 15 Cl6   0.34303 0.14093 0.23911
 16 Cl7   0.41434 0.51391 0.69851
 17 Cl8   0.32699 0.85725 0.32227
 18 Cl9   0.85706 0.43843 0.17260
 19 Cl10  0.66056 0.03587 0.68237
 20 Cl11  0.38269 0.34272 0.97962
 21 Cl12  0.40604 0.93816 0.85375
 22 Cl13  0.89497 0.93248 0.84574
 23 Cl14  0.34702 0.43994 0.17786
 24 Cl15  0.20376 0.77387 0.71750
 25 Cl16  0.82417 0.13855 0.23086
 26 Cl17  0.05151 0.35324 0.34272
 27 Cl18  0.36907 0.03242 0.04929
 28 Cl19  0.87498 0.03129 0.04679
 29 Cl20  0.39587 0.64025 0.90514
 30 Cl21  0.93289 0.23031 0.79632
 31 Cl22  0.86374 0.73596 0.12206
 32 Cl23  0.40977 0.24169 0.78844
 33 Cl24  0.61696 0.60411 0.31277
 34 As1   0.10131 0.94942 0.53433
 35 As2   0.14883 0.60488 0.47668
 36 As3   0.61672 0.41305 0.49247
 37 As4   0.55707 0.10771 0.44919
 38 As5   0.60842 0.77311 0.54273
 39 As6   0.15390 0.25986 0.56666
 40 Ba1   0.63985 0.13405 0.91823
 41 Ba2   0.59869 0.93017 0.18141
 42 Ba3   0.65304 0.74122 0.76466
 43 Ba4   0.04963 0.08488 0.36674
 44 Ba5   0.61841 0.54326 0.04580
 45 Ba6   0.11284 0.24077 0.10661
 46 Ba7   0.58787 0.33641 0.30480
 47 Ba8   0.17760 0.04109 0.72245
 48 Ba9   0.12883 0.83319 0.97968
 49 Ba10  0.14505 0.44704 0.84570
 50 Ba11  0.08580 0.62438 0.25833
 51 Ba12  0.70942 0.31286 0.66437
```

| Site | Atoms in the cell | Neighbours (within 1.2 times either atom's nearest, as they are or scaled by covalent radii, with no atom but hydrogen between; a cation among anions lists only those) |
| --- | --- | --- |
| Be1 | 1 | 3 As at 2.21–2.25 Å |
| Be2 | 1 | 3 As at 2.16–2.27 Å |
| Mg1 | 1 | 1 Cl at 2.36 Å; 3 As at 2.62–2.68 Å |
| Mg2 | 1 | 1 Cl at 2.48 Å; 3 As at 2.57–2.72 Å |
| Mg3 | 1 | 1 Cl at 2.39 Å; 3 As at 2.61–2.73 Å |
| Mg4 | 1 | 1 Cl at 2.35 Å; 3 As at 2.64–2.68 Å |
| Mg5 | 1 | 1 Cl at 2.40 Å; 3 As at 2.57–2.72 Å |
| Mg6 | 1 | 1 Cl at 2.39 Å; 3 As at 2.58–2.64 Å |
| Mg7 | 1 | 1 Cl at 2.39 Å; 3 As at 2.63–2.66 Å |
| Cl1 | 1 | 1 Mg at 2.48 Å; 3 Ba at 3.15–3.44 Å |
| Cl2 | 1 | 3 Ba at 3.04–3.17 Å; 3 Cl at 3.51–3.70 Å |
| Cl3 | 1 | 4 Ba at 3.13–3.22 Å; 4 Cl at 3.48–3.70 Å |
| Cl4 | 1 | 4 Ba at 3.10–3.20 Å; 5 Cl at 3.44–3.71 Å |
| Cl5 | 1 | 4 Ba at 3.13–3.28 Å; 5 Cl at 3.48–3.71 Å |
| Cl6 | 1 | 4 Ba at 3.03–3.20 Å; 4 Cl at 3.43–3.66 Å |
| Cl7 | 1 | 1 Mg at 2.39 Å; 3 Ba at 3.19–3.42 Å; 2 Cl at 3.51–3.54 Å |
| Cl8 | 1 | 1 Mg at 2.39 Å; 3 Ba at 3.14–3.47 Å; 1 Cl at 3.62 Å |
| Cl9 | 1 | 4 Ba at 3.09–3.17 Å; 7 Cl at 3.46–3.66 Å |
| Cl10 | 1 | 1 Mg at 2.35 Å; 3 Ba at 3.28–3.73 Å; 3 Cl at 3.47–3.57 Å |
| Cl11 | 1 | 4 Ba at 3.08–3.20 Å; 5 Cl at 3.51–3.71 Å |
| Cl12 | 1 | 4 Ba at 3.10–3.25 Å; 6 Cl at 3.45–3.66 Å |
| Cl13 | 1 | 4 Ba at 3.12–3.22 Å; 7 Cl at 3.49–3.67 Å |
| Cl14 | 1 | 4 Ba at 3.10–3.18 Å; 7 Cl at 3.50–3.68 Å |
| Cl15 | 1 | 1 Mg at 2.36 Å; 2 Ba at 3.14–3.37 Å; 3 Cl at 3.45–3.61 Å |
| Cl16 | 1 | 4 Ba at 2.98–3.13 Å; 3 Cl at 3.43–3.66 Å |
| Cl17 | 1 | 1 Mg at 2.40 Å; 3 Ba at 3.18–3.50 Å; 2 Cl at 3.46–3.59 Å |
| Cl18 | 1 | 4 Ba at 3.11–3.20 Å; 5 Cl at 3.53–3.70 Å |
| Cl19 | 1 | 4 Ba at 3.09–3.21 Å; 5 Cl at 3.44–3.69 Å |
| Cl20 | 1 | 4 Ba at 3.12–3.19 Å; 4 Cl at 3.48–3.71 Å |
| Cl21 | 1 | 4 Ba at 3.01–3.12 Å; 3 Cl at 3.40–3.60 Å |
| Cl22 | 1 | 4 Ba at 3.10–3.23 Å; 4 Cl at 3.48–3.69 Å |
| Cl23 | 1 | 4 Ba at 3.06–3.18 Å; 4 Cl at 3.40–3.54 Å |
| Cl24 | 1 | 1 Mg at 2.39 Å; 2 Ba at 3.16–3.43 Å; 2 Cl at 3.49–3.68 Å |
| As1 | 1 | 1 Be at 2.22 Å; 4 Mg at 2.66–2.73 Å; 2 Ba at 3.33–3.51 Å |
| As2 | 1 | 5 Mg at 2.57–2.67 Å; 1 Ba at 3.84 Å |
| As3 | 1 | 1 Be at 2.16 Å; 3 Mg at 2.57–2.63 Å; 2 Ba at 3.29–3.40 Å |
| As4 | 1 | 2 Be at 2.21–2.25 Å; 2 Mg at 2.61–2.68 Å; 2 Ba at 3.65–3.73 Å |
| As5 | 1 | 5 Mg at 2.57–2.64 Å; 1 Ba at 3.89 Å |
| As6 | 1 | 2 Be at 2.21–2.27 Å; 2 Mg at 2.65–2.72 Å; 2 Ba at 3.56–3.72 Å |
| Ba1 | 1 | 8 Cl at 3.09–3.20 Å |
| Ba2 | 1 | 8 Cl at 3.09–3.44 Å |
| Ba3 | 1 | 8 Cl at 3.17–3.73 Å; 1 As at 3.89 Å |
| Ba4 | 1 | 5 Cl at 2.98–3.38 Å; 1 As at 3.33 Å; 1 As at 3.73 Å |
| Ba5 | 1 | 8 Cl at 3.09–3.21 Å |
| Ba6 | 1 | 8 Cl at 3.08–3.21 Å |
| Ba7 | 1 | 6 Cl at 3.10–3.42 Å; 2 As at 3.40–3.65 Å |
| Ba8 | 1 | 6 Cl at 3.06–3.48 Å; 2 As at 3.51–3.72 Å |
| Ba9 | 1 | 8 Cl at 3.11–3.23 Å |
| Ba10 | 1 | 8 Cl at 3.11–3.20 Å |
| Ba11 | 1 | 8 Cl at 3.13–3.50 Å; 1 As at 3.84 Å |
| Ba12 | 1 | 5 Cl at 3.01–3.28 Å; 2 As at 3.29–3.56 Å |

The main run is in r²SCAN, on a 3×2×2 mesh of k-points. Its settings, its last cycles and its gradients are:

```
ENCUT = 600
LASPH = True
EDIFF = 1.0199999999999999e-05
ISMEAR = 0
SIGMA = 0.03
METAGGA = R2SCAN
LEFG = True

       N       E                     dE             d eps       ncg     rms          rms(c)
DAV:   7    -0.830291006532E+03    0.65950E-04   -0.27831E-04  6944   0.686E-02    0.868E-02
DAV:   8    -0.830290957107E+03    0.49425E-04   -0.97198E-05  5088   0.312E-02    0.297E-02
DAV:   9    -0.830290954308E+03    0.27996E-05   -0.40645E-05  4592   0.255E-02
   1 F= -.83029095E+03 E0= -.83029095E+03  d E =-.135312E-29

Electric field gradients (V/A^2)
---------------------------------------------------------------------
 ion       V_xx      V_yy      V_zz      V_xy      V_xz      V_yz
---------------------------------------------------------------------
   1      -1.563    -3.856     5.419    -1.327     5.339    -2.054
   2      -1.098    -4.806     5.903    -2.372     5.067    -1.932
   3       3.444     3.964    -7.408    -0.525    -0.656    -8.512
   4     -10.213    -1.468    11.681    10.453     4.446     2.104
   5       6.524    -6.856     0.333     2.664   -11.449     7.545
   6      -0.438     0.813    -0.375     1.324    -2.155    -1.513
   7     -10.726     1.463     9.263    -6.810     0.903     0.721
   8       2.322    -4.768     2.446     0.585     2.071    -3.917
   9       0.565    -2.984     2.418    -0.701    -5.207     1.986
  10     -39.165     2.475    36.691   -21.031    24.307   -16.598
  11     -13.502    14.198    -0.696   -12.427    -1.290     5.986
  12     -11.356    -2.266    13.621     4.813    -5.930     2.227
  13      -5.145    10.844    -5.699     1.167    -1.096    -6.889
  14      -7.369    -2.531     9.901    -2.505     4.812     0.635
  15      -2.646     1.457     1.189     3.225    -2.278     4.624
  16     -22.879   -13.243    36.122    10.090    26.748    19.096
  17     -26.010   -12.033    38.043     7.973    16.610    18.901
  18      -4.651     3.809     0.842     9.355     0.227     0.967
  19      -2.272    -5.551     7.823     2.787   -13.073     1.187
  20      -7.035    11.860    -4.825    -0.848     2.139    -3.137
  21      -7.887     3.924     3.964    -8.822    -2.491    -0.784
  22      -7.375    -1.022     8.397    10.022     1.409     5.326
  23      -8.400     0.498     7.902    -7.956    -0.797     4.839
  24       1.339   -27.501    26.162    -0.152    -1.678     6.337
  25      -8.597     7.710     0.887    -1.607    -1.567     0.164
  26      -4.220     2.557     1.662     0.037   -11.881    -0.135
  27      -6.019     9.619    -3.600    -1.500     3.745    -5.944
  28      -6.139     9.359    -3.220     2.934    -3.186    -4.972
  29     -12.453    -3.020    15.473     2.141    -7.775     3.338
  30      -7.393     5.482     1.911    -3.174    -3.324    -0.317
  31     -11.230    -1.949    13.179    -4.041     6.550     2.583
  32      -2.616     1.550     1.066     6.647     2.080     0.904
  33       9.553   -30.286    20.733     2.009   -15.711     5.266
  34      28.367    -0.424   -27.944    23.205     8.491    11.253
  35     -29.698   -11.448    41.146    -2.830    33.042   -14.174
  36      31.863   -12.848   -19.015    15.184     4.206    -4.484
  37      30.776   -57.149    26.373   -29.801     7.208    -6.778
  38      -9.463   -16.095    25.557     3.341    13.894    -3.540
  39      11.885   -25.857    13.971   -36.960    13.832    -1.027
  40       4.961    -6.527     1.565    -8.003    -6.152    16.957
  41      10.015   -31.065    21.050   -10.832    21.826   -17.774
  42       1.501   -12.362    10.862    25.333    -6.849   -40.323
  43      42.784     9.264   -52.048    -9.287   -17.680    76.383
  44      12.226     6.590   -18.816     4.913     0.792     5.812
  45       3.602    -4.545     0.944     9.369     1.552    20.200
  46      75.326   -37.980   -37.346   -14.168   -19.149    -9.381
  47      59.881   -53.807    -6.073     4.642    -8.573    -5.375
  48      10.486     1.476   -11.962    -3.649     0.396    -5.630
  49       8.456   -12.635     4.179     4.518   -13.132    -1.464
  50      10.686   -10.968     0.282     7.342     5.604   -23.329
  51      34.587     8.421   -43.009     9.101   -18.554    63.084
```

For an error bar it is repeated in LAK, on a 3×2×2 mesh of k-points. Its settings, its last cycles and its gradients are:

```
ENCUT = 600
LASPH = True
EDIFF = 1.0199999999999999e-05
ISMEAR = 0
SIGMA = 0.03
METAGGA = LAK
LEFG = True

       N       E                     dE             d eps       ncg     rms          rms(c)
DAV:  10     0.281019605669E+03   -0.19343E-04   -0.12488E-05  3456   0.207E-02    0.234E-02
DAV:  11     0.281019661594E+03    0.55925E-04   -0.86770E-06  3392   0.216E-02    0.129E-02
DAV:  12     0.281019652836E+03   -0.87584E-05   -0.11798E-05  3256   0.173E-02
   1 F= 0.28101965E+03 E0= 0.28101965E+03  d E =-.336186E-30

Electric field gradients (V/A^2)
---------------------------------------------------------------------
 ion       V_xx      V_yy      V_zz      V_xy      V_xz      V_yz
---------------------------------------------------------------------
   1      -1.670    -3.824     5.494    -1.409     5.444    -2.089
   2      -1.092    -4.986     6.079    -2.558     5.229    -1.961
   3       3.322     3.491    -6.813    -0.645    -0.912    -8.718
   4     -11.720    -1.865    13.585    11.850     5.202     2.063
   5       7.197    -8.151     0.955     3.028   -12.406     8.824
   6      -1.145     0.231     0.914     1.455    -2.900    -1.124
   7     -12.741     1.163    11.578    -7.863     0.649     1.327
   8       1.790    -5.729     3.940     0.642     1.833    -3.762
   9       0.356    -3.834     3.478    -0.651    -5.155     2.332
  10     -38.094     1.663    36.431   -20.610    22.779   -17.089
  11     -13.714    13.051     0.664   -11.066    -2.587     4.215
  12     -11.531    -2.357    13.888     4.497    -6.255     2.509
  13      -4.996    10.867    -5.870     1.456    -1.001    -7.259
  14      -7.559    -2.433     9.992    -3.068     5.361     0.705
  15      -3.261     2.138     1.124     4.543    -2.478     4.543
  16     -21.312   -13.840    35.152    10.658    27.127    18.251
  17     -25.062   -11.573    36.635     7.127    18.168    18.102
  18      -4.447     4.086     0.362    10.589    -0.529     0.633
  19      -1.526    -5.799     7.324     2.869   -12.197     0.620
  20      -7.101    11.969    -4.868    -1.227     2.317    -3.090
  21      -7.691     4.130     3.561   -10.441    -2.186    -1.116
  22      -7.860    -0.941     8.801    10.626     1.012     5.534
  23      -8.917     0.741     8.176    -8.544    -0.208     4.861
  24       2.441   -28.288    25.847     0.722    -1.768     6.044
  25      -8.657     8.150     0.507    -3.430    -1.345    -0.755
  26      -2.618     1.479     1.140     0.197   -11.690    -0.043
  27      -5.970     9.794    -3.824    -1.452     3.556    -5.933
  28      -6.094     9.422    -3.327     3.371    -3.012    -5.141
  29     -12.616    -2.816    15.432     1.928    -8.175     3.855
  30      -7.506     5.571     1.934    -4.272    -2.589    -0.783
  31     -11.353    -2.051    13.404    -3.477     6.853     3.065
  32      -3.242     1.658     1.584     7.934     2.250     0.953
  33      10.208   -30.847    20.640     1.333   -14.046     4.659
  34      30.404     5.725   -36.128    26.210     4.458    10.569
  35     -30.888    -7.542    38.431    -3.840    33.443   -12.956
  36      33.313    -7.460   -25.852    17.429     1.175    -2.920
  37      30.914   -50.984    20.070   -28.799     2.770    -4.690
  38      -6.276   -14.639    20.915     2.779    16.493    -4.815
  39      12.653   -19.989     7.336   -35.388     8.334     1.271
  40       5.082    -6.954     1.871    -8.970    -6.407    18.609
  41      10.202   -33.484    23.282   -12.217    23.925   -19.196
  42       1.563   -13.258    11.695    26.789    -7.167   -43.486
  43      46.224     9.800   -56.024    -9.825   -20.994    82.975
  44      12.887     7.105   -19.993     5.426     0.776     6.697
  45       3.703    -4.946     1.243    10.034     1.929    22.010
  46      82.763   -41.462   -41.301   -15.023   -20.566   -10.085
  47      66.464   -58.669    -7.795     4.731    -9.862    -6.084
  48      11.022     1.493   -12.515    -3.911     0.553    -5.791
  49       8.773   -13.795     5.023     4.248   -13.333    -1.888
  50      11.766   -12.555     0.789     8.250     5.848   -25.616
  51      36.528     9.913   -46.441    10.946   -19.624    69.046
```

At As4, atom 37 of the table, the tensor's principal values are 22.15, 44.35 and -66.50 V/Å². As 1 V/Å² is 10²⁰ V/m², Vzz = -6.650×10²¹ V/m², and η = |2.215 − (4.435)|/6.650 = 0.33. Its coupling is C_Q = eQVzz/h = 0.02418 × (311) × (-6.650) = -50.011 MHz.

| Site | Atoms | Vzz (10²¹ V/m²) | η |
| --- | --- | --- | --- |
| Be1 | 1 | +0.878 ± 0.014 | 0.04 ± 0.02 |
| Be2 | 1 | +0.913 ± 0.030 | 0.31 ± 0.02 |
| Mg1 | 1 | -1.200 ± 0.013 | 0.42 ± 0.01 |
| Mg2 | 1 | -1.740 ± 0.254 | 0.61 ± <0.01 |
| Mg3 | 1 | +1.559 ± 0.180 | 0.97 ± 0.01 |
| Mg4 | 1 | +0.334 ± 0.049 | 0.54 ± 0.18 |
| Mg5 | 1 | -1.382 ± 0.251 | 0.35 ± 0.09 |
| Mg6 | 1 | -0.670 ± 0.049 | 0.55 ± 0.07 |
| Mg7 | 1 | +0.717 ± 0.058 | 0.21 ± 0.03 |
| Cl1 | 1 | +5.360 ± 0.080 | 0.91 ± 0.03 |
| Cl2 | 1 | +2.067 ± 0.231 | 0.77 ± 0.16 |
| Cl3 | 1 | +1.503 ± 0.043 | 0.97 ± 0.04 |
| Cl4 | 1 | +1.345 ± 0.028 | 0.24 ± 0.02 |
| Cl5 | 1 | +1.115 ± 0.035 | 0.72 ± 0.08 |
| Cl6 | 1 | -0.689 ± 0.120 | 0.75 ± 0.11 |
| Cl7 | 1 | +5.336 ± 0.070 | 0.26 ± 0.01 |
| Cl8 | 1 | +4.885 ± 0.096 | 0.26 ± <0.01 |
| Cl9 | 1 | -1.070 ± 0.095 | 0.86 ± 0.07 |
| Cl10 | 1 | +1.681 ± 0.087 | 0.49 ± 0.06 |
| Cl11 | 1 | +1.251 ± 0.014 | 0.34 ± 0.02 |
| Cl12 | 1 | -1.299 ± 0.113 | 0.34 ± 0.11 |
| Cl13 | 1 | -1.489 ± 0.093 | 0.70 ± 0.05 |
| Cl14 | 1 | -1.322 ± 0.092 | 0.72 ± 0.09 |
| Cl15 | 1 | -2.824 ± 0.074 | 0.91 ± 0.08 |
| Cl16 | 1 | -0.900 ± 0.055 | 0.75 ± 0.10 |
| Cl17 | 1 | -1.352 ± 0.094 | 0.62 ± 0.14 |
| Cl18 | 1 | +1.232 ± 0.008 | 0.48 ± 0.03 |
| Cl19 | 1 | +1.191 ± 0.030 | 0.38 ± 0.06 |
| Cl20 | 1 | +1.784 ± 0.030 | 0.70 ± 0.01 |
| Cl21 | 1 | -0.913 ± 0.030 | 0.38 ± 0.08 |
| Cl22 | 1 | +1.497 ± 0.047 | 0.94 ± 0.06 |
| Cl23 | 1 | -0.765 ± 0.159 | 0.85 ± 0.08 |
| Cl24 | 1 | +3.198 ± 0.054 | 0.95 ± 0.01 |
| As1 | 1 | +4.362 ± 0.448 | 0.47 ± 0.14 |
| As2 | 1 | +5.712 ± 0.228 | 0.50 ± 0.12 |
| As3 | 1 | +3.666 ± 0.308 | 0.30 ± 0.04 |
| As4 | 1 | -6.650 ± 0.624 | 0.33 ± 0.02 |
| As5 | 1 | +3.051 ± 0.158 | 0.29 ± 0.03 |
| As6 | 1 | -4.914 ± 0.589 | 0.64 ± 0.05 |
| Ba1 | 1 | +2.099 ± 0.195 | 0.92 ± <0.01 |
| Ba2 | 1 | +4.377 ± 0.410 | 0.69 ± 0.02 |
| Ba3 | 1 | +5.049 ± 0.359 | 0.92 ± <0.01 |
| Ba4 | 1 | -10.431 ± 0.896 | 0.38 ± 0.01 |
| Ba5 | 1 | -2.008 ± 0.148 | 0.54 ± <0.01 |
| Ba6 | 1 | -2.359 ± 0.192 | 0.84 ± 0.02 |
| Ba7 | 1 | +7.982 ± 0.763 | 0.29 ± 0.01 |
| Ba8 | 1 | +6.122 ± 0.677 | 0.78 ± 0.03 |
| Ba9 | 1 | -1.404 ± 0.058 | 0.71 ± 0.02 |
| Ba10 | 1 | +2.021 ± 0.072 | 0.36 ± 0.04 |
| Ba11 | 1 | -3.137 ± 0.319 | 0.19 ± <0.01 |
| Ba12 | 1 | -8.882 ± 0.779 | 0.16 ± 0.01 |

| Site | Nucleus | C_Q (MHz) | Lines with no applied or hyperfine field (MHz) |
| --- | --- | --- | --- |
| Be1 | ⁹Be | +1.12 ± 0.02 | 0.56 |
| Be2 | ⁹Be | +1.17 ± 0.04 | 0.59 |
| Mg1 | ²⁵Mg | -5.78 ± 0.06 | 1.02, 1.68 |
| Mg2 | ²⁵Mg | -8.37 ± 1.22 | 1.68, 2.36 |
| Mg3 | ²⁵Mg | +7.50 ± 0.86 | 1.95, 1.99 |
| Mg4 | ²⁵Mg | +1.61 ± 0.23 | 0.31, 0.46 |
| Mg5 | ²⁵Mg | -6.65 ± 1.21 | 1.12, 1.95 |
| Mg6 | ²⁵Mg | -3.22 ± 0.23 | 0.62, 0.92 |
| Mg7 | ²⁵Mg | +3.45 ± 0.28 | 0.54, 1.03 |
| Cl1 | ³⁵Cl | -10.59 ± 0.16 | 5.98 |
| Cl2 | ³⁵Cl | -4.08 ± 0.46 | 2.24 |
| Cl3 | ³⁵Cl | -2.97 ± 0.08 | 1.70 |
| Cl4 | ³⁵Cl | -2.66 ± 0.06 | 1.34 |
| Cl5 | ³⁵Cl | -2.20 ± 0.07 | 1.19 |
| Cl6 | ³⁵Cl | +1.36 ± 0.24 | 0.74 |
| Cl7 | ³⁵Cl | -10.54 ± 0.14 | 5.33 |
| Cl8 | ³⁵Cl | -9.65 ± 0.19 | 4.88 |
| Cl9 | ³⁵Cl | +2.11 ± 0.19 | 1.18 |
| Cl10 | ³⁵Cl | -3.32 ± 0.17 | 1.72 |
| Cl11 | ³⁵Cl | -2.47 ± 0.03 | 1.26 |
| Cl12 | ³⁵Cl | +2.57 ± 0.22 | 1.31 |
| Cl13 | ³⁵Cl | +2.94 ± 0.18 | 1.59 |
| Cl14 | ³⁵Cl | +2.61 ± 0.18 | 1.42 |
| Cl15 | ³⁵Cl | +5.58 ± 0.15 | 3.15 |
| Cl16 | ³⁵Cl | +1.78 ± 0.11 | 0.97 |
| Cl17 | ³⁵Cl | +2.67 ± 0.19 | 1.42 |
| Cl18 | ³⁵Cl | -2.43 ± 0.01 | 1.26 |
| Cl19 | ³⁵Cl | -2.35 ± 0.06 | 1.20 |
| Cl20 | ³⁵Cl | -3.53 ± 0.06 | 1.90 |
| Cl21 | ³⁵Cl | +1.80 ± 0.06 | 0.92 |
| Cl22 | ³⁵Cl | -2.96 ± 0.09 | 1.68 |
| Cl23 | ³⁵Cl | +1.51 ± 0.31 | 0.84 |
| Cl24 | ³⁵Cl | -6.32 ± 0.11 | 3.60 |
| As1 | ⁷⁵As | +32.8 ± 3.4 | 17.0 |
| As2 | ⁷⁵As | +43.0 ± 1.7 | 22.4 |
| As3 | ⁷⁵As | +27.57 ± 2.32 | 14.00 |
| As4 | ⁷⁵As | -50.0 ± 4.7 | 25.5 |
| As5 | ⁷⁵As | +22.94 ± 1.19 | 11.63 |
| As6 | ⁷⁵As | -37.0 ± 4.4 | 19.7 |
| Ba1 | ¹³⁷Ba | +11.98 ± 1.11 | 6.79 |
| Ba2 | ¹³⁷Ba | +24.98 ± 2.34 | 13.44 |
| Ba3 | ¹³⁷Ba | +28.81 ± 2.05 | 16.31 |
| Ba4 | ¹³⁷Ba | -59.5 ± 5.1 | 30.5 |
| Ba5 | ¹³⁷Ba | -11.46 ± 0.84 | 6.00 |
| Ba6 | ¹³⁷Ba | -13.46 ± 1.09 | 7.48 |
| Ba7 | ¹³⁷Ba | +45.5 ± 4.4 | 23.1 |
| Ba8 | ¹³⁷Ba | +34.9 ± 3.9 | 19.2 |
| Ba9 | ¹³⁷Ba | -8.01 ± 0.33 | 4.33 |
| Ba10 | ¹³⁷Ba | +11.53 ± 0.41 | 5.89 |
| Ba11 | ¹³⁷Ba | -17.90 ± 1.82 | 9.00 |
| Ba12 | ¹³⁷Ba | -50.7 ± 4.4 | 25.4 |

## BaCl2, a competing phase

Within 0.02 Å its space group is Pnma, and its cell of 12 atoms has these vectors in Å, which fix x, y and z: a₁ = (0.0000, -4.7073, 0.0000); a₂ = (-7.8274, 0.0000, 0.0000); a₃ = (0.0000, 0.0000, -9.4213). Each atom's number in VASP's tables for this cell (a supercell has its own), its site and its fractional coordinates are:

```
  1 Cl1   0.25000 0.96952 0.32847
  2 Cl1   0.75000 0.03048 0.67153
  3 Cl1   0.25000 0.46952 0.17153
  4 Cl1   0.75000 0.53048 0.82847
  5 Cl2   0.75000 0.64357 0.43148
  6 Cl2   0.25000 0.35643 0.56852
  7 Cl2   0.75000 0.14357 0.06851
  8 Cl2   0.25000 0.85643 0.93149
  9 Ba1   0.25000 0.75114 0.61943
 10 Ba1   0.75000 0.24886 0.38057
 11 Ba1   0.25000 0.25114 0.88057
 12 Ba1   0.75000 0.74886 0.11943
```

| Site | Atoms in the cell | Neighbours (within 1.2 times either atom's nearest, as they are or scaled by covalent radii, with no atom but hydrogen between; a cation among anions lists only those) |
| --- | --- | --- |
| Cl1 | 4 | 5 Ba at 3.23–3.52 Å; 6 Cl at 3.60–3.84 Å |
| Cl2 | 4 | 4 Ba at 3.05–3.13 Å; 8 Cl at 3.50–3.84 Å |
| Ba1 | 4 | 9 Cl at 3.05–3.52 Å |

The main run is in r²SCAN, on a 5×3×3 mesh of k-points. Its settings, its last cycles and its gradients are:

```
ENCUT = 600
LASPH = True
EDIFF = 2.4e-06
ISMEAR = 0
SIGMA = 0.03
METAGGA = R2SCAN
LEFG = True

       N       E                     dE             d eps       ncg     rms          rms(c)
DAV:   7    -0.194616695202E+03   -0.61185E-05   -0.53847E-06  1288   0.210E-02    0.283E-02
DAV:   8    -0.194616691193E+03    0.40097E-05   -0.51291E-06  1272   0.173E-02    0.107E-02
DAV:   9    -0.194616689874E+03    0.13188E-05   -0.91905E-06  1344   0.223E-02
   1 F= -.19461669E+03 E0= -.19461669E+03  d E =-.113465E-17

Electric field gradients (V/A^2)
---------------------------------------------------------------------
 ion       V_xx      V_yy      V_zz      V_xy      V_xz      V_yz
---------------------------------------------------------------------
   1      -1.285    10.571    -9.285    -0.000    12.647     0.000
   2      -1.285    10.571    -9.285     0.000    12.647    -0.000
   3      -1.285    10.571    -9.285    -0.000   -12.647    -0.000
   4      -1.285    10.571    -9.285     0.000   -12.647    -0.000
   5      -2.259   -11.509    13.768    -0.000    12.636    -0.000
   6      -2.259   -11.509    13.768    -0.000    12.636     0.000
   7      -2.259   -11.509    13.768     0.000   -12.636     0.000
   8      -2.259   -11.509    13.768     0.000   -12.636    -0.000
   9      24.151     4.195   -28.346     0.000   -45.427     0.000
  10      24.151     4.195   -28.346    -0.000   -45.427     0.000
  11      24.151     4.195   -28.346     0.000    45.427     0.000
  12      24.151     4.195   -28.346    -0.000    45.427    -0.000
```

For an error bar it is repeated in LAK, on a 5×3×3 mesh of k-points. Its settings, its last cycles and its gradients are:

```
ENCUT = 600
LASPH = True
EDIFF = 2.4e-06
ISMEAR = 0
SIGMA = 0.03
METAGGA = LAK
LEFG = True

       N       E                     dE             d eps       ncg     rms          rms(c)
DAV:   5     0.111980755529E+03    0.37630E-04   -0.47206E-03  1904   0.258E-01    0.162E-01
DAV:   6     0.111980693032E+03   -0.62497E-04   -0.55069E-04  2336   0.134E-01    0.715E-02
DAV:   7     0.111980692337E+03   -0.69514E-06   -0.22849E-05  1612   0.237E-02
   1 F= 0.11198069E+03 E0= 0.11198069E+03  d E =-.751551E-17

Electric field gradients (V/A^2)
---------------------------------------------------------------------
 ion       V_xx      V_yy      V_zz      V_xy      V_xz      V_yz
---------------------------------------------------------------------
   1      -1.778     9.981    -8.203    -0.000    12.496     0.000
   2      -1.778     9.981    -8.203     0.000    12.496    -0.000
   3      -1.778     9.981    -8.203    -0.000   -12.496    -0.000
   4      -1.778     9.981    -8.203     0.000   -12.496     0.000
   5      -1.757   -10.709    12.466    -0.000    11.853    -0.000
   6      -1.757   -10.709    12.466    -0.000    11.853     0.000
   7      -1.757   -10.709    12.466    -0.000   -11.853     0.000
   8      -1.757   -10.709    12.466     0.000   -11.853    -0.000
   9      25.931     4.960   -30.891     0.000   -50.147     0.000
  10      25.931     4.960   -30.891    -0.000   -50.147     0.000
  11      25.931     4.960   -30.891     0.000    50.147     0.000
  12      25.931     4.960   -30.891    -0.000    50.147    -0.000
```

At Ba1, atom 9 of the table, the tensor's principal values are 4.19, 50.37 and -54.56 V/Å². As 1 V/Å² is 10²⁰ V/m², Vzz = -5.456×10²¹ V/m², and η = |0.419 − (5.037)|/5.456 = 0.85. Its coupling is C_Q = eQVzz/h = 0.02418 × (236) × (-5.456) = -31.136 MHz.

| Site | Atoms | Vzz (10²¹ V/m²) | η |
| --- | --- | --- | --- |
| Cl1 | 4 | -1.855 ± 0.066 | 0.14 ± 0.02 |
| Cl2 | 4 | +2.072 ± 0.154 | 0.11 ± 0.01 |
| Ba1 | 4 | -5.456 ± 0.555 | 0.85 ± 0.01 |

| Site | Nucleus | C_Q (MHz) | Lines with no applied or hyperfine field (MHz) |
| --- | --- | --- | --- |
| Cl1 | ³⁵Cl | +3.66 ± 0.13 | 1.84 |
| Cl2 | ³⁵Cl | -4.09 ± 0.30 | 2.05 |
| Ba1 | ¹³⁷Ba | -31.1 ± 3.2 | 17.3 |

## Mg3As2, a competing phase

Within 0.02 Å its space group is Ia-3, and its cell of 40 atoms has these vectors in Å, which fix x, y and z: a₁ = (-6.1560, 6.1560, 6.1560); a₂ = (6.1560, -6.1560, 6.1560); a₃ = (6.1560, 6.1560, -6.1560). Each atom's number in VASP's tables for this cell (a supercell has its own), its site and its fractional coordinates are:

```
  1 Mg1   0.75926 0.02455 0.49362
  2 Mg1   0.74074 0.23436 0.26528
  3 Mg1   0.03092 0.26564 0.00637
  4 Mg1   0.47545 0.23472 0.46908
  5 Mg1   0.23472 0.46908 0.47545
  6 Mg1   0.49363 0.75927 0.02455
  7 Mg1   0.23436 0.26528 0.74073
  8 Mg1   0.00637 0.03092 0.26564
  9 Mg1   0.02455 0.49362 0.75926
 10 Mg1   0.26528 0.74074 0.23436
 11 Mg1   0.26564 0.00637 0.03092
 12 Mg1   0.46908 0.47545 0.23472
 13 Mg1   0.24074 0.97545 0.50637
 14 Mg1   0.25926 0.76564 0.73472
 15 Mg1   0.96908 0.73436 0.99362
 16 Mg1   0.52455 0.76528 0.53092
 17 Mg1   0.53092 0.52455 0.76528
 18 Mg1   0.73436 0.99363 0.96908
 19 Mg1   0.73472 0.25926 0.76564
 20 Mg1   0.97545 0.50638 0.24074
 21 Mg1   0.99362 0.96908 0.73436
 22 Mg1   0.76564 0.73472 0.25926
 23 Mg1   0.50638 0.24073 0.97545
 24 Mg1   0.76528 0.53092 0.52455
 25 As1   0.47785 0.25000 0.72785
 26 As1   0.77215 0.02215 0.75000
 27 As1   0.75000 0.77215 0.02215
 28 As1   0.72785 0.47785 0.25000
 29 As1   0.25000 0.72785 0.47785
 30 As1   0.02215 0.75000 0.77215
 31 As1   0.52215 0.75000 0.27215
 32 As1   0.22785 0.97785 0.25000
 33 As1   0.25000 0.22785 0.97785
 34 As1   0.27215 0.52215 0.75000
 35 As1   0.75000 0.27215 0.52215
 36 As1   0.97785 0.25000 0.22785
 37 As2   0.00000 0.00000 0.50000
 38 As2   0.00000 0.50000 0.00000
 39 As2   0.50000 0.00000 0.00000
 40 As2   0.50000 0.50000 0.50000
```

| Site | Atoms in the cell | Neighbours (within 1.2 times either atom's nearest, as they are or scaled by covalent radii, with no atom but hydrogen between; a cation among anions lists only those) |
| --- | --- | --- |
| Mg1 | 24 | 4 As at 2.59–2.70 Å |
| As1 | 12 | 6 Mg at 2.59–2.70 Å |
| As2 | 4 | 6 Mg at 2.65 Å |

The main run is in r²SCAN, on a 3×3×3 mesh of k-points. Its settings, its last cycles and its gradients are:

```
ENCUT = 600
LASPH = True
EDIFF = 8e-06
ISMEAR = 0
SIGMA = 0.03
METAGGA = R2SCAN
LEFG = True

       N       E                     dE             d eps       ncg     rms          rms(c)
DAV:   8    -0.707586823504E+03   -0.20723E-04   -0.64141E-05  2208   0.437E-02    0.243E-02
DAV:   9    -0.707586789997E+03    0.33507E-04   -0.10483E-05  1544   0.200E-02    0.118E-02
DAV:  10    -0.707586788737E+03    0.12594E-05   -0.41245E-06  1344   0.217E-02
   1 F= -.70758679E+03 E0= -.70758679E+03  d E =-.148596E-11

Electric field gradients (V/A^2)
---------------------------------------------------------------------
 ion       V_xx      V_yy      V_zz      V_xy      V_xz      V_yz
---------------------------------------------------------------------
   1      -4.449     3.201     1.247     6.086    -7.360    -0.681
   2      -4.436     3.195     1.241    -6.071     7.365    -0.656
   3      -4.454     3.196     1.258     6.112     7.367     0.686
   4       3.214     1.243    -4.457     0.691    -6.075    -7.335
   5       1.242    -4.456     3.214    -7.331     0.686    -6.075
   6       1.247    -4.448     3.201    -7.355    -0.680     6.082
   7       3.195     1.242    -4.437    -0.652    -6.076     7.366
   8       1.258    -4.455     3.196     7.371     0.686     6.108
   9       3.202     1.247    -4.449    -0.676     6.082    -7.359
  10       1.243    -4.438     3.195     7.371    -0.657    -6.076
  11       3.196     1.258    -4.454     0.690     6.107     7.367
  12      -4.456     3.215     1.242    -6.071    -7.335     0.686
  13      -4.449     3.201     1.247     6.086    -7.360    -0.681
  14      -4.436     3.195     1.241    -6.071     7.365    -0.656
  15      -4.454     3.196     1.258     6.112     7.367     0.686
  16       3.214     1.243    -4.457     0.691    -6.075    -7.335
  17      -4.456     3.215     1.242    -6.071    -7.335     0.686
  18       3.196     1.258    -4.454     0.690     6.107     7.367
  19       1.243    -4.438     3.195     7.371    -0.657    -6.076
  20       3.202     1.247    -4.449    -0.676     6.082    -7.359
  21       1.258    -4.455     3.196     7.371     0.686     6.108
  22       3.195     1.242    -4.437    -0.652    -6.076     7.366
  23       1.247    -4.448     3.201    -7.355    -0.680     6.082
  24       1.242    -4.456     3.214    -7.331     0.686    -6.075
  25      -2.171    -1.291     3.462     0.004    -0.749     0.001
  26       3.462    -2.172    -1.290     0.746    -0.004    -0.004
  27      -1.292     3.462    -2.170    -0.002    -0.002     0.745
  28       3.462    -2.169    -1.293    -0.748     0.003     0.003
  29      -1.291     3.462    -2.171     0.005     0.002    -0.749
  30      -2.171    -1.291     3.462    -0.002     0.745    -0.002
  31      -2.171    -1.291     3.462     0.004    -0.749     0.001
  32       3.462    -2.172    -1.290     0.746    -0.004    -0.004
  33      -1.292     3.462    -2.170    -0.002    -0.002     0.745
  34       3.462    -2.169    -1.293    -0.748     0.003     0.003
  35      -1.291     3.462    -2.171     0.005     0.002    -0.749
  36      -2.171    -1.291     3.462    -0.002     0.745    -0.002
  37      -0.004     0.005    -0.002     2.418    -2.416     2.415
  38       0.006    -0.004    -0.002     2.418     2.416    -2.416
  39      -0.003    -0.002     0.005    -2.414     2.416     2.417
  40       0.001     0.001    -0.002    -2.411    -2.414    -2.414
```

For an error bar it is repeated in LAK, on a 3×3×3 mesh of k-points. Its settings, its last cycles and its gradients are:

```
ENCUT = 600
LASPH = True
EDIFF = 8e-06
ISMEAR = 0
SIGMA = 0.03
METAGGA = LAK
LEFG = True

       N       E                     dE             d eps       ncg     rms          rms(c)
DAV:   9    -0.179594716693E+03   -0.12944E-03   -0.70223E-06  1496   0.209E-02    0.164E-02
DAV:  10    -0.179594705400E+03    0.11293E-04   -0.28014E-06  1344   0.155E-02    0.142E-03
DAV:  11    -0.179594698707E+03    0.66928E-05   -0.13503E-06  1344   0.105E-02
   1 F= -.17959470E+03 E0= -.17959470E+03  d E =-.131550E-26

Electric field gradients (V/A^2)
---------------------------------------------------------------------
 ion       V_xx      V_yy      V_zz      V_xy      V_xz      V_yz
---------------------------------------------------------------------
   1      -5.013     3.782     1.231     6.885    -8.630    -0.860
   2      -4.997     3.774     1.223    -6.867     8.638    -0.829
   3      -5.019     3.776     1.243     6.917     8.640     0.867
   4       3.798     1.225    -5.023     0.873    -6.871    -8.600
   5       1.224    -5.021     3.798    -8.595     0.867    -6.872
   6       1.230    -5.011     3.781    -8.624    -0.859     6.880
   7       3.775     1.224    -4.999    -0.824    -6.873     8.639
   8       1.243    -5.019     3.776     8.645     0.867     6.912
   9       3.783     1.230    -5.012    -0.854     6.880    -8.630
  10       1.225    -4.999     3.774     8.645    -0.830    -6.872
  11       3.775     1.243    -5.019     0.872     6.911     8.639
  12      -5.021     3.798     1.223    -6.866    -8.600     0.867
  13      -5.013     3.782     1.231     6.885    -8.630    -0.860
  14      -4.997     3.774     1.223    -6.867     8.638    -0.829
  15      -5.019     3.776     1.243     6.917     8.640     0.867
  16       3.798     1.225    -5.023     0.873    -6.871    -8.600
  17      -5.021     3.798     1.223    -6.866    -8.600     0.867
  18       3.775     1.243    -5.019     0.872     6.911     8.639
  19       1.225    -4.999     3.774     8.645    -0.830    -6.872
  20       3.783     1.230    -5.012    -0.854     6.880    -8.630
  21       1.243    -5.019     3.776     8.645     0.867     6.912
  22       3.775     1.224    -4.999    -0.824    -6.873     8.639
  23       1.230    -5.011     3.781    -8.624    -0.859     6.880
  24       1.224    -5.021     3.798    -8.595     0.867    -6.872
  25      -1.899    -1.606     3.505     0.005    -3.010     0.002
  26       3.506    -1.901    -1.605     3.006    -0.004    -0.005
  27      -1.607     3.506    -1.899    -0.002    -0.003     3.005
  28       3.506    -1.898    -1.608    -3.008     0.004     0.004
  29      -1.606     3.505    -1.899     0.006     0.003    -3.010
  30      -1.899    -1.606     3.506    -0.003     3.004    -0.002
  31      -1.899    -1.606     3.505     0.005    -3.010     0.002
  32       3.506    -1.901    -1.605     3.006    -0.004    -0.005
  33      -1.607     3.506    -1.899    -0.002    -0.003     3.005
  34       3.506    -1.898    -1.608    -3.008     0.004     0.004
  35      -1.606     3.505    -1.899     0.006     0.003    -3.010
  36      -1.899    -1.606     3.506    -0.003     3.004    -0.002
  37      -0.005     0.007    -0.002     7.493    -7.492     7.489
  38       0.007    -0.005    -0.002     7.493     7.490    -7.491
  39      -0.003    -0.003     0.006    -7.489     7.491     7.492
  40       0.001     0.002    -0.002    -7.485    -7.489    -7.489
```

At As2, atom 37 of the table, the tensor's principal values are 2.41, 2.42 and -4.83 V/Å². As 1 V/Å² is 10²⁰ V/m², Vzz = -0.483×10²¹ V/m², and η = |0.241 − (0.242)|/0.483 = 0.00. Its coupling is C_Q = eQVzz/h = 0.02418 × (311) × (-0.483) = -3.633 MHz.

| Site | Atoms | Vzz (10²¹ V/m²) | η |
| --- | --- | --- | --- |
| Mg1 | 24 | -1.110 ± 0.168 | 0.70 ± 0.01 |
| As1 | 12 | +0.356 ± 0.129 | 0.27 ± 0.06 |
| As2 | 4 | -0.483 ± 1.015 | 0.00 ± <0.01 |

| Site | Nucleus | C_Q (MHz) | Lines with no applied or hyperfine field (MHz) |
| --- | --- | --- | --- |
| Mg1 | ²⁵Mg | -5.34 ± 0.81 | 1.15, 1.48 |
| As1 | ⁷⁵As | +2.68 ± 0.97 | 1.36 |
| As2 | ⁷⁵As | -3.63 ± 7.63 | 1.82 |

## MgBe2As2, a competing phase

Within 0.02 Å its space group is P-3m1, and its cell of 5 atoms has these vectors in Å, which fix x, y and z: a₁ = (3.7751, 0.0000, 0.0000); a₂ = (-1.8875, 3.2693, 0.0000); a₃ = (0.0000, 0.0000, 6.3865). Each atom's number in VASP's tables for this cell (a supercell has its own), its site and its fractional coordinates are:

```
  1 Be1   0.66667 0.33333 0.37438
  2 Be1   0.33333 0.66667 0.62562
  3 Mg1   0.00000 0.00000 0.00000
  4 As1   0.33333 0.66667 0.26305
  5 As1   0.66667 0.33333 0.73695
```

| Site | Atoms in the cell | Neighbours (within 1.2 times either atom's nearest, as they are or scaled by covalent radii, with no atom but hydrogen between; a cation among anions lists only those) |
| --- | --- | --- |
| Be1 | 2 | 4 As at 2.29–2.32 Å |
| Mg1 | 1 | 6 As at 2.75 Å |
| As1 | 2 | 4 Be at 2.29–2.32 Å; 3 Mg at 2.75 Å |

The main run is in r²SCAN, on a 7×7×4 mesh of k-points. Its settings, its last cycles and its gradients are:

```
ENCUT = 600
LASPH = True
EDIFF = 1e-06
ISMEAR = 0
SIGMA = 0.03
METAGGA = R2SCAN
LEFG = True

       N       E                     dE             d eps       ncg     rms          rms(c)
DAV:   6    -0.731453146749E+02    0.32327E-04   -0.35102E-05  2272   0.693E-02    0.105E-02
DAV:   7    -0.731452973387E+02    0.17336E-04   -0.21894E-06  1904   0.111E-02    0.302E-03
DAV:   8    -0.731452965163E+02    0.82234E-06   -0.13327E-07  1584   0.545E-03
   1 F= -.73145297E+02 E0= -.73145297E+02  d E =-.172329E-11

Electric field gradients (V/A^2)
---------------------------------------------------------------------
 ion       V_xx      V_yy      V_zz      V_xy      V_xz      V_yz
---------------------------------------------------------------------
   1      -0.350    -0.296     0.647     0.047     0.003     0.005
   2      -0.350    -0.296     0.647     0.047     0.003     0.005
   3       0.461     0.477    -0.938     0.014     0.000     0.001
   4      -7.461    -7.462    14.924    -0.001    -0.000    -0.000
   5      -7.461    -7.462    14.924    -0.001    -0.000    -0.000
```

For an error bar it is repeated in LAK, on a 7×7×4 mesh of k-points. Its settings, its last cycles and its gradients are:

```
ENCUT = 600
LASPH = True
EDIFF = 1e-06
ISMEAR = 0
SIGMA = 0.03
METAGGA = LAK
LEFG = True

       N       E                     dE             d eps       ncg     rms          rms(c)
DAV:   8    -0.133604333277E+02   -0.33455E-04   -0.12561E-06  1952   0.147E-02    0.143E-03
DAV:   9    -0.133604397326E+02   -0.64048E-05   -0.16590E-07  1328   0.624E-03    0.126E-03
DAV:  10    -0.133604398772E+02   -0.14462E-06   -0.36016E-08  1264   0.324E-03
   1 F= -.13360440E+02 E0= -.13360440E+02  d E =-.138557E-28

Electric field gradients (V/A^2)
---------------------------------------------------------------------
 ion       V_xx      V_yy      V_zz      V_xy      V_xz      V_yz
---------------------------------------------------------------------
   1      -0.379    -0.324     0.703     0.047     0.003     0.005
   2      -0.379    -0.324     0.703     0.047     0.003     0.005
   3       0.452     0.471    -0.923     0.016     0.001     0.001
   4      -5.969    -5.971    11.940    -0.001    -0.000    -0.000
   5      -5.969    -5.971    11.940    -0.001    -0.000    -0.000
```

At As1, atom 4 of the table, the tensor's principal values are -7.46, -7.46 and 14.92 V/Å². As 1 V/Å² is 10²⁰ V/m², Vzz = 1.492×10²¹ V/m², and η = |-0.746 − (-0.746)|/1.492 = 0.00. Its coupling is C_Q = eQVzz/h = 0.02418 × (311) × (1.492) = 11.223 MHz.

| Site | Atoms | Vzz (10²¹ V/m²) | η |
| --- | --- | --- | --- |
| Be1 | 2 | +0.065 ± 0.006 | 0.17 ± 0.01 |
| Mg1 | 1 | -0.094 ± 0.001 | 0.03 ± 0.01 |
| As1 | 2 | +1.492 ± 0.298 | 0.00 ± <0.01 |

| Site | Nucleus | C_Q (MHz) | Lines with no applied or hyperfine field (MHz) |
| --- | --- | --- | --- |
| Be1 | ⁹Be | +0.083 ± 0.007 | 0.042 |
| Mg1 | ²⁵Mg | -0.451 ± 0.007 | 0.068, 0.135 |
| As1 | ⁷⁵As | +11.22 ± 2.24 | 5.61 |

## Pictures

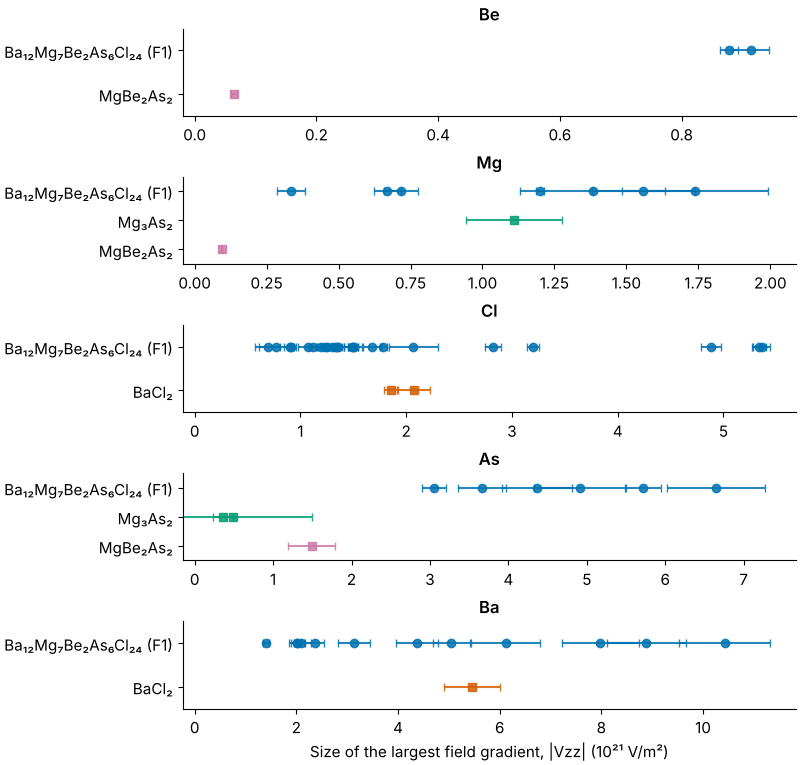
The size of the largest principal field gradient, |Vzz|, at each site of Ba12Mg7Be2As6Cl24 (F1), as circles, and of its competing phases, as squares, in VASP's r²SCAN. A bar is the change to LAK. Each element has its own scale.

## Wall times

Each is the whole time from the start to the converged result. Like runs can differ several times over from one machine to another.

```
VASP, r²SCAN, field gradients, Ba12Mg7Be2As6Cl24 (F1-1), 51 atoms, 600 eV, 3×2×2 k-points: 35.1 min on 16 virtual CPU cores (Intel(R) Xeon(R) Processor)
VASP, LAK, field gradients, Ba12Mg7Be2As6Cl24 (F1-1), 51 atoms, 600 eV, 3×2×2 k-points: 48.9 min on 16 virtual CPU cores (Intel(R) Xeon(R) Processor @ 2.80GHz)
VASP, r²SCAN, field gradients, BaCl2, 12 atoms, 600 eV, 5×3×3 k-points: 1.3 min on 16 virtual CPU cores (AMD EPYC)
VASP, LAK, field gradients, BaCl2, 12 atoms, 600 eV, 5×3×3 k-points: 0.72 min on 16 virtual CPU cores (AMD EPYC)
VASP, r²SCAN, field gradients, Mg3As2, 40 atoms, 600 eV, 3×3×3 k-points: 8.2 min on 16 virtual CPU cores (AMD EPYC)
VASP, LAK, field gradients, Mg3As2, 40 atoms, 600 eV, 3×3×3 k-points: 10.7 min on 16 virtual CPU cores (AMD EPYC)
VASP, r²SCAN, field gradients, MgBe2As2, 5 atoms, 600 eV, 7×7×4 k-points: 0.38 min on 16 virtual CPU cores (AMD EPYC)
VASP, LAK, field gradients, MgBe2As2, 5 atoms, 600 eV, 7×7×4 k-points: 0.78 min on 16 virtual CPU cores (AMD EPYC)
```

Further known sources of error: the PAW files or their frozen cores; the cutoff or the Fourier grid.
